# Powder patterns and thermal motion: CsRbAgBrF2, polymorph F1

DFT here is VASP in r²SCAN+rVV10.

The nominal charges in CsRbAgBrF2 are Cs +1, Rb +1, Ag +1, Br -1 and F -1.

The phonons here are calculated in the learned interatomic potential that was used for the structure search.

A powder pattern is how a laboratory would recognise the phase. The lines' places follow from the cell by Bragg's law, λ = 2d sin θ, and their strengths from the structure factor F = Σ f·exp(−2π² g·U·g)·exp(2πi g·r), summed over the atoms. Here g is the reciprocal vector of length 1/d, r an atom's place, U its tensor of mean square displacements, and f its scattering strength. For X-rays f starts at the atomic number and falls with sin θ/λ, and for neutrons it's a fixed length, which doesn't grow with the atomic number. Both come from standard tables for neutral, natural atoms. The wavelength is set to λ = 1.5406 Å (copper Kα₁) throughout.

Polymorph F1's values are those of ordering S1 (Pmmn, 12 atoms) alone. It stands for 97% of the weight at 300 K, which is its own and that of any other orderings that weren't calculated and are assigned to it. It is periodic, so disorder among the sites isn't included.

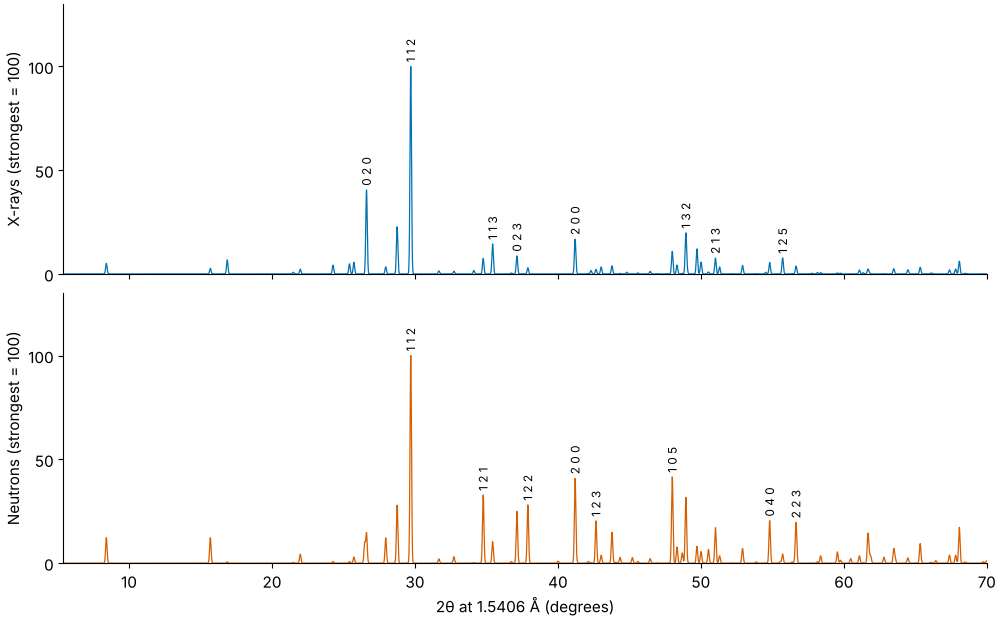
The calculated powder pattern of F1, for X-rays (top) and neutrons (bottom). Lines are given a full width of 0.12°, and some strong peaks are labelled, in the conventional cell of F1, by the reflection that adds the most at their top.

## Polymorph F1

DFT's static cell, in Pmmn, has a = 4.346, b = 6.578 and c = 10.457 Å, with α = 90.0°, β = 90.0° and γ = 90.0°. The thermal strain comes from the learned potential's phonons in twelve strained cells. To first order it is the elastic compliance times Σ E·γ/V, where E is a mode's energy with its zero-point part, γ its Grüneisen tensor and V the volume. At 300 K that gives 0.74%, 1.77% and 0.44% along a, b and c. The cell then has a = 4.378, b = 6.694 and c = 10.503 Å, with α = 90.0°, β = 90.0° and γ = 90.0°, which is 3.0% larger in volume. The fractional coordinates are left as DFT's.

### Thermal motion

An atom of mass m has U = Σ E·e·e*/(m·ω²), averaged over the mesh's wave vectors and summed over the branches, where E is a mode's energy with its zero-point part and e the atom's part of its eigenvector. These come from the learned potential's harmonic phonons, on a mesh of 18×12×8. A finite mesh misses a little of the longest waves' motion. At 300 K the distinct sites have the following, in Å², with B = 8π²U for the mean.

| Element and Wyckoff letter | x | y | z | Least U | Middle | Greatest | Mean U | B |
| --- | --- | --- | --- | --- | --- | --- | --- | --- |
| F e | 0.0000 | 0.7574 | 0.3528 | 0.0194 | 0.0285 | 0.0295 | 0.0258 | 2.04 |
| Br b | 0.0000 | 0.5000 | 0.9479 | 0.0183 | 0.0261 | 0.0440 | 0.0294 | 2.32 |
| Rb b | 0.0000 | 0.5000 | 0.5576 | 0.0193 | 0.0195 | 0.0197 | 0.0195 | 1.54 |
| Ag a | 0.0000 | 0.0000 | 0.1888 | 0.0223 | 0.0277 | 0.0370 | 0.0290 | 2.29 |
| Cs a | 0.0000 | 0.0000 | 0.7755 | 0.0218 | 0.0227 | 0.0242 | 0.0229 | 1.81 |

| T (K) | Mean U of F | Mean U of Br | Mean U of Rb | Mean U of Ag | Mean U of Cs |
| --- | --- | --- | --- | --- | --- |
| 0 | 0.0059 | 0.0032 | 0.0026 | 0.0028 | 0.0024 |
| 100 | 0.0103 | 0.0102 | 0.0069 | 0.0100 | 0.0079 |
| 200 | 0.0178 | 0.0198 | 0.0131 | 0.0194 | 0.0153 |
| 300 | 0.0258 | 0.0294 | 0.0195 | 0.0290 | 0.0229 |
| 400 | 0.0340 | 0.0391 | 0.0259 | 0.0386 | 0.0305 |
| 600 | 0.0506 | 0.0586 | 0.0388 | 0.0578 | 0.0456 |
| 900 | 0.0756 | 0.0878 | 0.0581 | 0.0867 | 0.0684 |

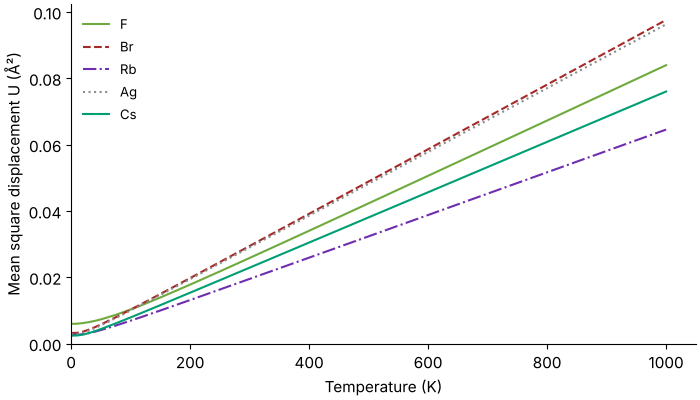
The harmonic mean square displacement along one direction in F1, averaged over directions and over each element's atoms. What remains at 0 K is zero-point motion.

### The strongest X-ray line, worked through

For 1 1 2, d = 3.0050 Å, so 2θ = 29.71° and sin θ/λ = 0.1664 per Å. Each element's sum is over its atoms in the calculated cell of 12, and holds their phases and thermal factors.

| Element | f (electrons) | Sum, real part | Imaginary part |
| --- | --- | --- | --- |
| F | 7.29 | −0.031 | 0.000 |
| Br | 29.30 | −1.499 | 0.000 |
| Rb | 30.92 | −1.436 | 0.000 |
| Ag | 40.18 | −1.352 | 0.000 |
| Cs | 46.18 | −1.806 | 0.000 |

Adding f times each sum gives |F| = 226.3 electrons. The line's strength is |F|² times the number of equivalent reflections, 8, times the Lorentz and polarisation factor (1 + cos²2θ)/(sin²θ·cos θ) = 27.6. Neutrons have the same form without the factor 1 + cos²2θ.

### Lines

From 2θ = 3.1° to 70°, 61 distinct reflections reach 1% of the strongest for X-rays or for neutrons. Reflections that overlap are listed apart.

| h k l | d (Å) | 2θ (°) | Equivalents | X-ray F (electrons) | X-ray strength (strongest = 100) | Neutron F (fm) | Neutron strength (strongest = 100) |
| --- | --- | --- | --- | --- | --- | --- | --- |
| 0 0 1 | 10.5032 | 8.41 | 2 | 28.0 | 5.1 | 7.8 | 12.3 |
| 0 1 1 | 5.6450 | 15.69 | 4 | 27.0 | 2.7 | 10.2 | 12.3 |
| 0 0 2 | 5.2516 | 16.87 | 2 | 65.2 | 6.8 | 3.5 | 0.6 |
| 1 0 1 | 4.0413 | 21.98 | 4 | 35.5 | 2.3 | 8.5 | 4.3 |
| 1 1 0 | 3.6642 | 24.27 | 4 | 53.0 | 4.2 | 4.0 | 0.8 |
| 0 0 3 | 3.5011 | 25.42 | 2 | 84.8 | 4.9 | 5.8 | 0.8 |
| 1 1 1 | 3.4597 | 25.73 | 8 | 46.2 | 5.6 | 5.8 | 3.0 |
| 1 0 2 | 3.3629 | 26.48 | 4 | 3.7 | 0.0 | 15.0 | 9.5 |
| 0 2 0 | 3.3470 | 26.61 | 2 | 256.2 | 40.5 | 26.1 | 14.3 |
| 0 2 1 | 3.1890 | 27.96 | 4 | 55.3 | 3.4 | 17.9 | 12.2 |
| 0 1 3 | 3.1024 | 28.75 | 4 | 147.3 | 22.7 | 27.8 | 27.9 |
| 1 1 2 | 3.0050 | 29.71 | 8 | 226.3 | 100.0 | 38.3 | 100.0 |
| 0 2 2 | 2.8225 | 31.68 | 4 | 41.5 | 1.5 | 8.2 | 2.0 |
| 1 0 3 | 2.7344 | 32.72 | 4 | 40.5 | 1.3 | 10.4 | 3.1 |
| 0 0 4 | 2.6258 | 34.12 | 2 | 67.7 | 1.7 | 4.5 | 0.3 |
| 1 2 1 | 2.5778 | 34.77 | 8 | 73.3 | 7.5 | 25.4 | 32.8 |
| 1 1 3 | 2.5313 | 35.43 | 8 | 104.2 | 14.5 | 14.5 | 10.4 |
| 0 2 3 | 2.4193 | 37.13 | 4 | 120.5 | 8.7 | 33.3 | 25.0 |
| 1 2 2 | 2.3723 | 37.90 | 8 | 50.7 | 3.0 | 25.4 | 28.1 |
| 2 0 0 | 2.1892 | 41.20 | 2 | 265.0 | 16.8 | 66.2 | 40.9 |
| 1 1 4 | 2.1344 | 42.31 | 8 | 43.1 | 1.7 | 2.6 | 0.2 |
| 1 2 3 | 2.1176 | 42.66 | 8 | 49.8 | 2.2 | 24.1 | 20.4 |
| 0 0 5 | 2.1006 | 43.02 | 2 | 125.2 | 3.4 | 21.1 | 3.9 |
| 0 2 4 | 2.0659 | 43.78 | 4 | 97.0 | 3.9 | 29.8 | 14.9 |
| 2 1 1 | 2.0411 | 44.35 | 8 | 18.0 | 0.3 | 9.2 | 2.8 |
| 0 1 5 | 2.0043 | 45.20 | 4 | 19.7 | 0.2 | 13.1 | 2.7 |
| 1 3 1 | 1.9534 | 46.45 | 8 | 41.2 | 1.2 | 8.5 | 2.2 |
| 1 0 5 | 1.8939 | 48.00 | 4 | 179.2 | 10.9 | 53.9 | 41.6 |
| 0 3 3 | 1.8817 | 48.33 | 4 | 113.2 | 4.3 | 23.4 | 7.8 |
| 1 2 4 | 1.8684 | 48.70 | 8 | 20.7 | 0.3 | 13.2 | 4.9 |
| 1 3 2 | 1.8593 | 48.95 | 8 | 173.4 | 19.5 | 33.8 | 31.6 |
| 2 0 3 | 1.8562 | 49.04 | 4 | 65.6 | 1.4 | 5.0 | 0.3 |
| 2 2 0 | 1.8321 | 49.73 | 4 | 196.6 | 12.1 | 24.6 | 8.1 |
| 1 1 5 | 1.8224 | 50.01 | 8 | 96.0 | 5.7 | 14.5 | 5.6 |
| 2 2 1 | 1.8049 | 50.53 | 8 | 39.5 | 0.9 | 15.9 | 6.6 |
| 2 1 3 | 1.7887 | 51.02 | 8 | 114.0 | 7.7 | 25.7 | 17.1 |
| 0 2 5 | 1.7792 | 51.31 | 4 | 108.0 | 3.4 | 16.7 | 3.6 |
| 2 2 2 | 1.7299 | 52.88 | 8 | 31.2 | 0.5 | 7.7 | 1.5 |
| 1 3 3 | 1.7288 | 52.92 | 8 | 81.9 | 3.6 | 15.6 | 5.9 |
| 0 4 0 | 1.6735 | 54.81 | 2 | 210.8 | 5.6 | 59.7 | 20.5 |
| 1 2 5 | 1.6483 | 55.72 | 8 | 126.6 | 7.7 | 14.0 | 4.4 |
| 1 0 6 | 1.6254 | 56.58 | 4 | 1.4 | 0.0 | 12.1 | 1.6 |
| 2 2 3 | 1.6233 | 56.66 | 8 | 89.9 | 3.8 | 29.6 | 19.2 |
| 1 1 6 | 1.5795 | 58.38 | 8 | 38.7 | 0.6 | 13.0 | 3.5 |
| 0 2 6 | 1.5512 | 59.55 | 4 | 49.2 | 0.5 | 23.2 | 5.4 |
| 0 3 5 | 1.5295 | 60.48 | 4 | 17.7 | 0.1 | 14.9 | 2.2 |
| 2 0 5 | 1.5157 | 61.09 | 4 | 98.1 | 1.9 | 19.0 | 3.5 |
| 2 2 4 | 1.5025 | 61.68 | 8 | 75.8 | 2.2 | 26.8 | 13.8 |
| 0 0 7 | 1.5005 | 61.78 | 2 | 79.9 | 0.6 | 27.2 | 3.5 |
| 1 4 2 | 1.4983 | 61.88 | 8 | 5.9 | 0.0 | 12.0 | 2.8 |
| 2 1 5 | 1.4783 | 62.81 | 8 | 17.3 | 0.1 | 12.3 | 2.8 |
| 0 1 7 | 1.4641 | 63.49 | 4 | 118.1 | 2.5 | 27.0 | 6.7 |
| 1 2 6 | 1.4621 | 63.58 | 8 | 20.6 | 0.2 | 12.0 | 2.6 |
| 1 3 5 | 1.4439 | 64.48 | 8 | 76.1 | 2.0 | 11.7 | 2.5 |
| 1 4 3 | 1.4274 | 65.32 | 8 | 22.2 | 0.2 | 7.7 | 1.0 |
| 2 3 3 | 1.4270 | 65.34 | 8 | 93.5 | 3.0 | 21.8 | 8.3 |
| 3 0 2 | 1.4062 | 66.43 | 4 | 4.3 | 0.0 | 11.8 | 1.2 |
| 1 1 7 | 1.3885 | 67.39 | 8 | 78.8 | 2.0 | 15.2 | 3.9 |
| 2 2 5 | 1.3807 | 67.82 | 8 | 86.7 | 2.4 | 15.1 | 3.8 |
| 3 1 2 | 1.3761 | 68.08 | 8 | 140.6 | 6.1 | 32.1 | 17.2 |
| 1 4 4 | 1.3432 | 69.99 | 8 | 6.5 | 0.0 | 8.5 | 1.2 |

## Limits

As a test, six supercells were drawn from the harmonic phonons' own distribution of displacements, with zero-point motion. This is the rms force that the harmonic constants miss in them, as a share of the whole, at the first of 100, 300 and 600 K where it passes 40%. A large share need not shift an element's mean frequency much.

| T (K) | All atoms of F1 | F | Br | Rb | Ag | Cs |
| --- | --- | --- | --- | --- | --- | --- |
| 300 | 45% | 47% | 39% | 45% | 47% | 45% |

Texture, absorption, anomalous scattering and diffuse scattering are left out. Each ordering is periodic, so lines that come only from its order would be weaker, broader or absent in a disordered sample. In F1 45% of the rms force at 300 K isn't harmonic, so its values at that temperature and above are rough. No separate long-range electric term is added to the phonons, so the splitting of longitudinal from transverse optical modes is missing at Γ and rough near it.
